# Inelastic neutron scattering: Lu3B8Sb5O24, polymorph S26

The nominal charges in Lu3B8Sb5O24 are Lu +3, B +3, Sb +3 and O -2.

The phonons here are calculated in the learned interatomic potential that was used for the structure search.

A neutron that creates a phonon loses that phonon's energy, so the scattering at each momentum transfer Q maps the spectrum. For one mode of angular frequency ω and eigenvector e, the strength is |Σ b·exp(−Q·U·Q/2)·(Q·e)/√m|²·(n + 1)·ħ/(2ω). Σ runs over the primitive cell's N atoms, b is the natural element's coherent scattering length in pymatgen's table, U the atom's mean square displacement, m its mass and n the mode's occupation. The dynamical matrix is taken at Q with the atoms' positions in its phases, so e already holds the phase factor through which the atoms interfere. S(Q, E) is the sum of the strengths in an energy bin, averaged over the directions of Q, and divided by N and by the bin's width. Modes under 0.1 THz are left out.

## Polymorph S26

The phonons are the learned potential's, from a supercell of 3200 atoms. In each of 40 shells of Q, 0.25 1/Å thick, 100 vectors were drawn at random. The table gives S(Q, E) in thousandths of fm² per meV and atom, averaged over ranges of Q in 1/Å. Empty rows are skipped. Below the optical modes the scattering comes from few of the vectors, and is the least sure. Warming fills the low modes, but its thermal factor also weakens every one-phonon line, so the warm spectrum can lie under the cold one at high energies.

| Energy (meV) | 20 K, Q 0 to 2 | 20 K, Q 2 to 4 | 20 K, Q 4 to 6 | 20 K, Q 6 to 8 | 20 K, Q 8 to 10 | 300 K, Q 2 to 10 |
| --- | --- | --- | --- | --- | --- | --- |
| 0.0 to 2.6 | 0.2 | 13.8 | 5.0 | 9.7 | 40.1 | 130.6 |
| 2.6 to 5.2 | 0.6 | 10.0 | 23.7 | 42.9 | 60.0 | 149.7 |
| 5.2 to 7.8 | 2.0 | 18.6 | 50.2 | 94.4 | 136.3 | 228.5 |
| 7.8 to 10.4 | 2.1 | 20.0 | 54.7 | 102.3 | 148.0 | 188.9 |
| 10.4 to 13.0 | 2.1 | 19.2 | 50.5 | 93.8 | 148.9 | 147.5 |
| 13.0 to 15.6 | 2.3 | 16.3 | 43.9 | 82.0 | 117.7 | 103.7 |
| 15.6 to 18.2 | 2.7 | 16.3 | 45.1 | 81.9 | 118.5 | 90.2 |
| 18.2 to 20.8 | 3.0 | 18.2 | 49.5 | 86.1 | 128.2 | 88.9 |
| 20.8 to 23.3 | 2.9 | 20.0 | 55.8 | 93.6 | 140.7 | 89.5 |
| 23.3 to 25.9 | 3.3 | 20.8 | 56.4 | 98.7 | 141.3 | 85.9 |
| 25.9 to 28.5 | 3.0 | 17.0 | 49.2 | 84.0 | 124.5 | 70.8 |
| 28.5 to 31.1 | 2.6 | 15.0 | 39.4 | 67.7 | 102.7 | 55.5 |
| 31.1 to 33.7 | 2.4 | 12.1 | 33.6 | 56.3 | 79.4 | 42.7 |
| 33.7 to 36.3 | 2.3 | 10.7 | 32.8 | 54.1 | 81.0 | 40.6 |
| 36.3 to 38.9 | 1.6 | 8.0 | 23.2 | 36.6 | 57.2 | 28.6 |
| 38.9 to 41.5 | 1.2 | 6.2 | 20.6 | 31.3 | 50.2 | 24.5 |
| 41.5 to 44.1 | 1.2 | 6.1 | 19.1 | 31.6 | 49.0 | 23.5 |
| 44.1 to 46.7 | 1.0 | 4.9 | 15.6 | 24.5 | 36.3 | 17.7 |
| 46.7 to 49.3 | 0.8 | 3.5 | 11.0 | 18.4 | 28.2 | 13.0 |
| 49.3 to 51.9 | 0.7 | 3.5 | 11.6 | 19.1 | 28.3 | 13.4 |
| 51.9 to 54.5 | 0.4 | 2.9 | 9.2 | 13.8 | 20.5 | 9.8 |
| 54.5 to 57.1 | 0.5 | 2.6 | 8.6 | 12.5 | 19.5 | 9.0 |
| 57.1 to 59.7 | 0.4 | 2.8 | 8.1 | 12.9 | 22.3 | 9.4 |
| 59.7 to 62.3 | 0.4 | 2.2 | 7.3 | 10.9 | 17.7 | 7.7 |
| 62.3 to 64.9 | 0.2 | 1.4 | 3.7 | 5.7 | 9.8 | 4.0 |
| 64.9 to 67.5 | 0.1 | 0.5 | 1.3 | 2.0 | 2.8 | 1.3 |
| 67.5 to 70.0 | 0.2 | 1.4 | 5.5 | 8.7 | 13.0 | 5.4 |
| 70.0 to 72.6 | 1.0 | 5.6 | 25.1 | 36.0 | 59.1 | 23.5 |
| 72.6 to 75.2 | 0.6 | 2.5 | 11.3 | 16.0 | 26.8 | 10.9 |
| 75.2 to 77.8 | 0.1 | 0.2 | 0.9 | 1.4 | 1.9 | 0.9 |
| 80.4 to 83.0 | 0.4 | 2.4 | 9.5 | 14.4 | 21.6 | 9.4 |
| 83.0 to 85.6 | 0.4 | 4.1 | 13.3 | 22.8 | 33.9 | 14.1 |
| 85.6 to 88.2 | 0.6 | 5.6 | 19.6 | 30.3 | 46.3 | 19.4 |
| 88.2 to 90.8 | 0.5 | 4.6 | 15.8 | 27.2 | 40.9 | 16.9 |
| 90.8 to 93.4 | 0.4 | 3.9 | 12.5 | 19.8 | 31.4 | 12.9 |
| 93.4 to 96.0 | 0.0 | 0.0 | 0.3 | 0.3 | 0.9 | 0.3 |
| 111.6 to 114.1 | 0.3 | 1.0 | 3.0 | 5.7 | 7.5 | 3.3 |
| 114.1 to 116.7 | 0.8 | 2.1 | 6.8 | 13.5 | 17.2 | 7.5 |
| 116.7 to 119.3 | 0.2 | 0.6 | 1.9 | 3.3 | 4.8 | 2.0 |
| 119.3 to 121.9 | 1.1 | 3.1 | 10.4 | 19.1 | 25.5 | 10.5 |
| 121.9 to 124.5 | 0.1 | 0.2 | 0.7 | 1.5 | 1.9 | 0.8 |
| 137.5 to 140.1 | 0.0 | 0.1 | 0.2 | 0.3 | 0.7 | 0.2 |
| 140.1 to 142.7 | 0.1 | 1.5 | 1.8 | 5.3 | 6.2 | 2.9 |
| 142.7 to 145.3 | 0.3 | 3.5 | 4.4 | 12.2 | 15.5 | 6.9 |
| 145.3 to 147.9 | 0.1 | 1.1 | 1.5 | 4.3 | 5.1 | 2.3 |
| 147.9 to 150.5 | 0.0 | 0.1 | 0.1 | 0.4 | 0.5 | 0.2 |
| 150.5 to 153.1 | 0.1 | 2.1 | 2.5 | 6.4 | 9.5 | 3.9 |
| 153.1 to 155.7 | 0.2 | 2.3 | 2.8 | 7.3 | 11.1 | 4.5 |
| 155.7 to 158.2 | 0.1 | 0.9 | 0.9 | 2.7 | 3.4 | 1.5 |
| 158.2 to 160.8 | 0.1 | 0.9 | 1.1 | 2.9 | 3.8 | 1.7 |
| 160.8 to 163.4 | 0.0 | 0.1 | 0.1 | 0.3 | 0.2 | 0.1 |
| 163.4 to 166.0 | 0.1 | 1.5 | 1.9 | 4.4 | 6.9 | 2.9 |
| 166.0 to 168.6 | 0.1 | 1.6 | 1.9 | 4.9 | 7.4 | 2.9 |
| 168.6 to 171.2 | 0.2 | 2.3 | 2.7 | 6.9 | 10.4 | 4.3 |
| 171.2 to 173.8 | 0.2 | 2.4 | 2.7 | 7.1 | 10.4 | 4.4 |
| 173.8 to 176.4 | 0.1 | 1.9 | 2.1 | 5.7 | 8.5 | 3.5 |
| 176.4 to 179.0 | 0.0 | 0.4 | 0.4 | 1.0 | 1.7 | 0.7 |
| 179.0 to 181.6 | 0.1 | 1.5 | 1.6 | 4.3 | 5.8 | 2.5 |
| 181.6 to 184.2 | 0.0 | 0.0 | 0.0 | 0.1 | 0.1 | 0.0 |

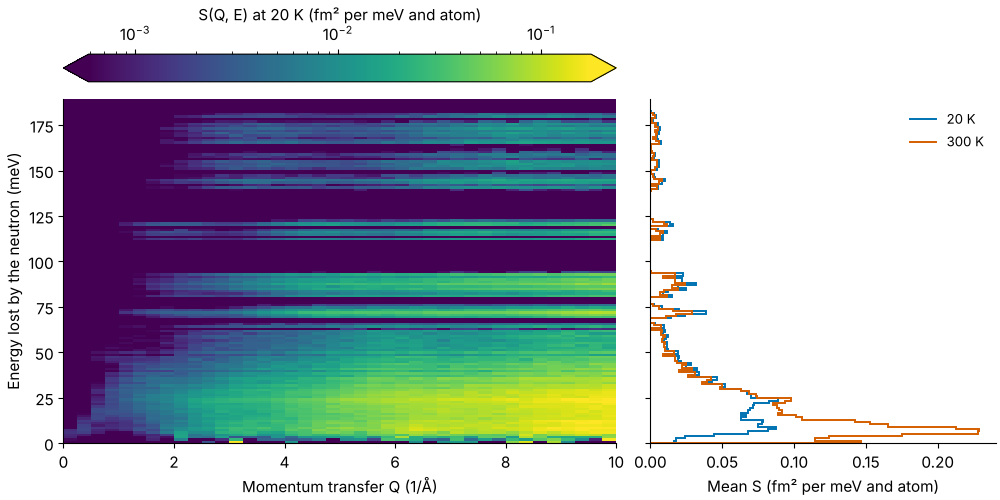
The coherent one-phonon scattering by a powder of S26 at 20 K (left, on a logarithmic scale), and its mean over Q from 2 to 10 1/Å at two temperatures (right). The speckle comes from sampling 100 vectors in each shell of Q.

These are the peaks of the mean spectrum at 20 K. A peak is a bin, 1.30 meV wide, that stands over three combined standard errors above the dip between it and any higher one. The search starts after the first bin that lies wholly above 0.1 THz, and at most the ten highest are listed.

| Energy (meV) | THz | S (fm² per meV and atom) | Standard error of S over ten batches of directions |
| --- | --- | --- | --- |
| 8.4 | 2.04 | 0.0874 | ±0.0015 |
| 24.0 | 5.80 | 0.0886 | ±0.0011 |
| 35.7 | 8.63 | 0.0463 | ±0.0011 |
| 38.3 | 9.25 | 0.0337 | ±0.0008 |
| 40.9 | 9.88 | 0.0324 | ±0.0006 |
| 43.5 | 10.51 | 0.0280 | ±0.0008 |
| 72.0 | 17.41 | 0.0388 | ±0.0009 |
| 85.0 | 20.54 | 0.0250 | ±0.0004 |
| 87.6 | 21.17 | 0.0315 | ±0.0007 |
| 92.7 | 22.43 | 0.0224 | ±0.0003 |

## Limits

The bars cover the sampling alone. Incoherent scattering, absorption, scattering by several phonons and the modes' widths are left out, as is which Q and E an instrument can reach. No separate long-range electric term is added to the phonons, so the splitting of longitudinal from transverse optical modes is missing at Γ and rough near it. Neutrons are strongly absorbed by natural B, and that absorption is left out.
